# Polymorphs under pressure: KRbTa3AuO9, polymorph F1

DFT here is VASP in r²SCAN+rVV10.

The nominal charges in KRbTa3AuO9 are K +1, Rb +1, Ta +5, Au +1 and O -2.

## The polymorphs of KRbTa3AuO9 under pressure

Pressure favours the denser polymorph, since its free energy rises at a rate equal to its volume. All are counted from F1, which has the lowest free energy at 300 K among those calculated in DFT, though it need not have the lowest static energy. To first order, one that lies ΔF above it and differs in volume by ΔV overtakes it at P = −ΔF/ΔV, where one GPa times one Å³ is 6.2415 meV. The static energy ΔE gives a second estimate, without vibrations or the orderings' entropy.

No new runs are needed for this. A static energy is that of the polymorph's lowest state, as it was relaxed for the ranking in r²SCAN+rVV10, with no spin–orbit coupling, and a volume is the mean over its states by their shares at 300 K. The free energies are those of the polymorphs' ranking, which adds the learned potential's harmonic vibrations and the orderings' entropy to DFT's energies. A relaxation settles a volume only roughly, so a ΔV within a chosen 0.5%, here 0.078 Å³/atom, is taken to leave the crossing unresolved.

| polymorph | volume (Å³/atom) | ΔV (Å³/atom) | ΔF at 300 K (meV/atom) | static ΔE (meV/atom) | crossing at 300 K (GPa) | static crossing (GPa) |
| --- | --- | --- | --- | --- | --- | --- |
| F1 | 15.582 | 0.000 | 0.00 | 0.00 | — | — |
| S25 | 15.689 | +0.107 | +4.75 | +2.90 | none | none |
| S45 | 15.673 | +0.091 | +5.87 | +4.25 | none | none |
| S91 | 15.633 | +0.051 | +7.47 | +5.89 | unresolved | unresolved |
| S195 | 15.673 | +0.091 | +9.95 | +9.35 | none | none |
| S281 | 15.751 | +0.169 | +12.19 | +12.03 | none | none |
| S847 | 15.969 | +0.387 | +19.97 | +15.93 | none | none |
| S1445 | 14.869 | -0.713 | +29.28 | +29.34 | 6.58 | 6.59 |

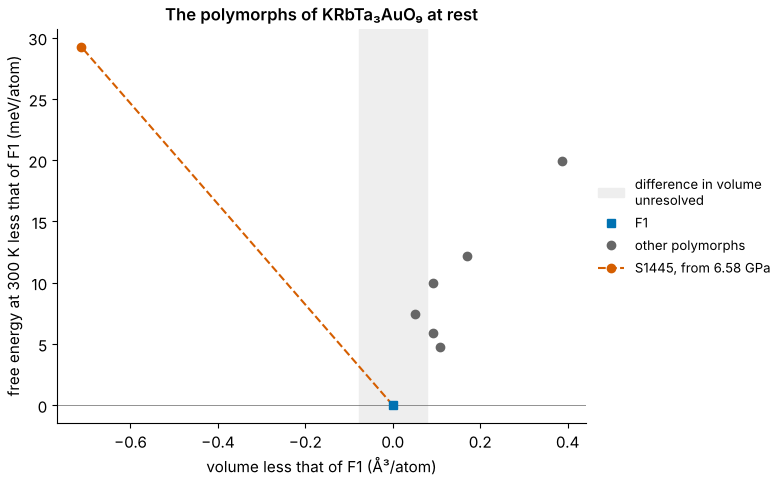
Each polymorph's free energy at 300 K against its static volume, both counted from those of F1. Pressure favours the points to the left. A dashed line leads to each polymorph that takes over, and its steepness is proportional to the pressure at which it does.

First order neglects that two polymorphs may compress differently, so it holds only at a pressure that is small beside the bulk modulus. That of F1's main ordering is 82.3 GPa, and the order is followed to a fifth of it, 16.5 GPa. At 300 K, S1445 takes over from F1 at 29.28/(0.713 × 6.2415) = 6.58 GPa. Moving their difference in volume by 0.078 either way makes that 5.93 to 7.39 GPa, and each meV per atom of error in their free energies moves it by 0.22 GPa.

### How far to trust it

The thermal terms are the learned potential's and harmonic, which is poor for a polymorph with soft modes, and nothing here measures their error. The volumes are static ones at rest, so thermal expansion is left out. Only polymorphs that were calculated in DFT are compared, so a denser one that is high at rest would be missed, and so would decomposition into other compounds.
